# Permittivity and Born charges: Nb5Ag3Cl28, polymorph S2

The nominal charges in Nb5Ag3Cl28 are Nb +5, Ag +1 and Cl -1.

## The electrons' response

A steady field polarises the electrons while the nuclei stay where they are. Density-functional perturbation theory gives that response, local fields included, here in r²SCAN in our DFT code, starting from a mesh of 4×3×2 k-points. The cell is the one that was relaxed for the vibrations, in r²SCAN+rVV10, and the axes are its Cartesian ones. The gap in this run is 1.64 eV.

It returned the following, as our script lays it out, with the sites numbered from 0 in the order Cl1, Cl2, Cl3, Cl4, Cl5, Cl6, Cl7, Cl8, Cl9, Cl10, Cl11, Cl12, Cl13, Cl14, Cl15, Cl16, Cl17, Cl18, Cl19, Cl20, Cl21, Cl22, Cl23, Cl24, Cl25, Cl26, Cl27, Cl28, Nb1, Nb2, Nb3, Nb4, Nb5, Ag1, Ag2, Ag3.

```
  ε∞ (high-frequency dielectric tensor):
        4.084868     0.032773     0.006242
        0.032773     4.260329     0.026426
        0.006242     0.026426     4.136573
  Born effective charges Z* (e; rows j = field, columns β = displacement):
    site 0:
         -1.075113    -0.367401     0.856713
         -0.239658    -0.808578     0.280866
          0.458206     0.271515    -1.939488
    site 1:
         -0.540968     0.719674     0.152425
          0.774371    -1.638516    -0.344765
          0.104484    -0.181280    -0.143401
    site 2:
         -0.712442    -0.313255     0.597371
         -0.238413    -0.519975     0.459830
          0.811721     0.648998    -2.056364
    site 3:
         -0.825859     0.616641     0.140262
          0.658617    -1.927869    -0.439095
          0.008751    -0.277268    -0.782860
    site 4:
         -1.551275    -0.564602    -0.636352
         -0.525861    -0.637236    -0.294057
         -0.800689    -0.352134    -0.727844
    site 5:
         -1.961962    -0.471995    -0.838016
         -0.304170    -0.945271    -0.410908
         -0.634541    -0.261586    -1.159464
    site 6:
         -0.577867    -0.154904     0.752141
         -0.253224    -0.151088     0.415009
          0.866136     0.264439    -1.769121
    site 7:
         -1.438321    -0.583220    -0.638821
         -0.534636    -0.647883    -0.215696
         -0.754036    -0.269695    -0.756727
    site 8:
         -1.128397    -0.297887     0.996337
         -0.210181    -0.836545     0.700691
          0.502210     0.455762    -1.801091
    site 9:
         -1.008921     0.730576     0.079229
          1.023135    -2.314069    -0.051603
          0.113241    -0.203781    -0.488806
    site 10:
         -1.976111    -0.493356    -0.776697
         -0.216864    -0.843343    -0.262937
         -0.619840    -0.281794    -1.216596
    site 11:
         -0.768045     0.679385     0.038798
          0.806538    -1.844101     0.000020
          0.161397    -0.326775    -0.429682
    site 12:
         -0.614822    -0.166773     0.732769
         -0.259152    -0.294711     0.318441
          0.760409     0.155927    -1.775642
    site 13:
         -0.586756     0.739527     0.133815
          0.869355    -1.773763    -0.275942
          0.156859    -0.282034    -0.170207
    site 14:
         -0.867875     0.548258     0.069370
          0.964233    -2.319882    -0.076296
          0.168641    -0.297690    -0.479557
    site 15:
         -0.982511    -0.375273     0.895550
         -0.164686    -0.816802     0.238621
          0.434673     0.330032    -1.816502
    site 16:
         -0.796877     0.686616     0.155434
          0.749860    -2.004290    -0.429315
          0.003033    -0.193433    -0.586707
    site 17:
         -0.731027    -0.273564     0.624541
         -0.267187    -0.637568     0.660388
          0.771936     0.567306    -1.913725
    site 18:
         -1.682047    -0.533572    -0.639593
         -0.604620    -0.582408    -0.293344
         -0.833412    -0.295033    -0.764388
    site 19:
         -0.947821     0.698049     0.203209
          1.054732    -2.448891    -0.388109
          0.022544    -0.054603    -0.435875
    site 20:
         -1.353567    -0.489324    -0.641249
         -0.499255    -0.789654    -0.412772
         -0.746926    -0.469020    -1.049181
    site 21:
         -1.432996    -0.377062    -0.691204
         -0.564764    -0.498040    -0.271317
         -0.878322    -0.159613    -0.859483
    site 22:
         -1.407639    -0.341752    -0.708184
         -0.419863    -0.506156    -0.203972
         -0.835716    -0.112996    -0.872567
    site 23:
         -0.546575     0.183744     0.261747
          0.172042    -1.590430     0.463938
          0.301855     0.636793    -1.406576
    site 24:
         -2.029729    -0.648189    -1.013829
         -0.328813    -0.853242    -0.267730
         -0.861392    -0.287838    -1.087170
    site 25:
         -1.624716    -0.622491    -0.642198
         -0.539247    -0.777767    -0.341869
         -0.769600    -0.365851    -0.717057
    site 26:
         -0.647133    -0.232611     0.544910
         -0.226537    -0.679956     0.725966
          0.652942     0.558786    -1.807687
    site 27:
         -0.551050     0.105612     0.313804
          0.103573    -1.542198     0.605313
          0.361767     0.769864    -1.354569
    site 28:
          6.139683     0.502390    -0.251279
         -0.976718     6.709272    -0.290643
          0.378198    -0.019975     5.293921
    site 29:
          4.579446     0.227642     0.215145
          0.265841     4.598818    -0.258315
          0.288220    -0.495845     4.986009
    site 30:
          4.643484     0.184766     0.159373
          0.411702     4.862194    -0.094540
          0.393548    -0.172661     5.198644
    site 31:
          5.697349     0.519354    -0.347115
         -0.456985     6.052484     0.135360
          0.086402     0.111981     5.458663
    site 32:
          5.691562     0.495104    -0.287733
         -0.151618     5.309333    -0.015588
          0.026664     0.153831     5.710768
    site 33:
          1.218871    -0.148063     0.089293
          0.071536     1.139219     0.094308
         -0.044607     0.154958     1.291749
    site 34:
          1.227207    -0.098550     0.061413
          0.010584     1.284373     0.226309
         -0.048281     0.081178     1.177678
    site 35:
          1.170819    -0.083494     0.038622
          0.046334     1.274541     0.313752
         -0.006474     0.199536     1.250904
  Z* charge neutrality: 0.01502436 e pre-enforcement
  ε∞ is read to err by 0.021737, Z* by 0.024303 e
```

This build chooses its own k-points for the field. Its relative estimates, times the values, put the error of ε∞ at 0.0217 and that of the charges at 0.0243 e.

The principal values of the electronic permittivity ε∞ are 4.079, 4.131 and 4.272, with a mean of 4.161. Their square roots, 2.020, 2.033 and 2.067, are the refractive indices well below the gap and above the vibrations.

## Born charges

A Born charge Z*(αβ) is the dipole along α that appears for each Å that the atom moves along β, which is also the force along β in a field along α. The charges have to sum to zero over the cell. Our DFT code's raw ones missed that by 0.015 e, which it took off itself. The printed tensors come to the following in e, for one atom of each site:

| Site | Atoms | Mean | Principal values of the symmetric part |
| --- | --- | --- | --- |
| Cl1 | 1 | -1.274 | -2.39 -0.85 -0.58 |
| Cl2 | 1 | -0.774 | -2.06 -0.16 -0.10 |
| Cl3 | 1 | -1.096 | -2.55 -0.42 -0.32 |
| Cl4 | 1 | -1.179 | -2.30 -0.73 -0.50 |
| Cl5 | 1 | -0.972 | -2.22 -0.38 -0.31 |
| Cl6 | 1 | -1.356 | -2.56 -0.85 -0.66 |
| Cl7 | 1 | -0.833 | -2.25 -0.18 -0.07 |
| Cl8 | 1 | -0.948 | -2.12 -0.45 -0.27 |
| Cl9 | 1 | -1.255 | -2.52 -0.72 -0.53 |
| Cl10 | 1 | -1.271 | -2.77 -0.58 -0.47 |
| Cl11 | 1 | -1.345 | -2.51 -0.83 -0.70 |
| Cl12 | 1 | -1.014 | -2.24 -0.42 -0.38 |
| Cl13 | 1 | -0.895 | -2.19 -0.33 -0.16 |
| Cl14 | 1 | -0.844 | -2.23 -0.18 -0.12 |
| Cl15 | 1 | -1.222 | -2.66 -0.56 -0.44 |
| Cl16 | 1 | -1.205 | -2.28 -0.78 -0.56 |
| Cl17 | 1 | -1.129 | -2.39 -0.57 -0.43 |
| Cl18 | 1 | -1.094 | -2.48 -0.41 -0.39 |
| Cl19 | 1 | -1.010 | -2.33 -0.37 -0.33 |
| Cl20 | 1 | -1.278 | -2.88 -0.55 -0.41 |
| Cl21 | 1 | -1.064 | -2.22 -0.52 -0.46 |
| Cl22 | 1 | -0.930 | -2.14 -0.42 -0.23 |
| Cl23 | 1 | -0.929 | -2.06 -0.46 -0.27 |
| Cl24 | 1 | -1.181 | -2.06 -1.13 -0.36 |
| Cl25 | 1 | -1.323 | -2.77 -0.69 -0.51 |
| Cl26 | 1 | -1.040 | -2.31 -0.48 -0.33 |
| Cl27 | 1 | -1.045 | -2.34 -0.43 -0.36 |
| Cl28 | 1 | -1.149 | -2.16 -0.99 -0.31 |
| Nb1 | 1 | 6.048 | 5.28 6.05 6.81 |
| Nb2 | 1 | 4.721 | 4.11 4.82 5.23 |
| Nb3 | 1 | 4.901 | 4.33 5.06 5.31 |
| Nb4 | 1 | 5.736 | 5.38 5.75 6.08 |
| Nb5 | 1 | 5.571 | 5.22 5.65 5.84 |
| Ag1 | 1 | 1.217 | 1.06 1.23 1.36 |
| Ag2 | 1 | 1.230 | 1.06 1.23 1.40 |
| Ag3 | 1 | 1.232 | 1.00 1.17 1.52 |

The mean Born charges are -1.09 on Cl (nominally -1), +5.40 on Nb (nominally +5) and +1.23 on Ag (nominally +1). A Born charge differs from the ion's own charge because electrons shift along the bonds as their lengths change. The nominal charges are only those assumed for the formula, and needn't be the ions' own.

## The lattice's part

In a slow field the ions move too, along the modes that were calculated for the vibrations at Γ. A mode with the mass-weighted eigenvector e has the dipole p(α) = Σ Z*(αβ) e(β)/√m, summed over the atoms, and adds 4π(e²/4πε₀) p(α) p(β)/(V ω²) to the permittivity, where e²/4πε₀ = 14.400 eV Å.

For the mode that adds most, at 25 cm⁻¹ (A), |p|² is 0.00938 e²/amu, ω² is 0.00222 eV/Å²/amu and V is 916.42 Å³. So it adds 4π × 14.400 × 0.00938/(916.42 × 0.00222) = 0.834 to the trace, or 0.278 to the mean. All the real modes that carry a dipole follow.

| cm⁻¹ | Symmetry | Dipole p (e/√amu) | Δε xx | yy | zz | yz | xz | xy | Mean |
| --- | --- | --- | --- | --- | --- | --- | --- | --- | --- |
| 24.6 | A | -0.0219 -0.0183 -0.0926 | 0.042 | 0.030 | 0.761 | 0.151 | 0.180 | 0.036 | 0.278 |
| 25.2 | A | 0.0000 0.0154 0.0661 | 0.000 | 0.020 | 0.369 | 0.086 | 0.000 | 0.000 | 0.129 |
| 28.9 | A | -0.0095 0.0008 -0.0129 | 0.006 | 0.000 | 0.011 | -0.001 | 0.008 | 0.000 | 0.005 |
| 31.7 | A | -0.0098 -0.0272 -0.0108 | 0.005 | 0.039 | 0.006 | 0.016 | 0.006 | 0.014 | 0.017 |
| 32.8 | A | -0.0032 -0.0457 -0.0506 | 0.001 | 0.104 | 0.128 | 0.115 | 0.008 | 0.007 | 0.077 |
| 36.1 | A | -0.0090 0.0150 0.0325 | 0.003 | 0.009 | 0.043 | 0.020 | -0.012 | -0.006 | 0.019 |
| 36.5 | A | -0.0004 -0.0033 -0.0155 | 0.000 | 0.000 | 0.010 | 0.002 | 0.000 | 0.000 | 0.003 |
| 39.5 | A | 0.0236 0.0483 0.1070 | 0.019 | 0.080 | 0.394 | 0.178 | 0.087 | 0.039 | 0.164 |
| 40.6 | A | 0.0058 0.0249 0.0481 | 0.001 | 0.020 | 0.075 | 0.039 | 0.009 | 0.005 | 0.032 |
| 43.7 | A | -0.0047 -0.0494 -0.0530 | 0.001 | 0.068 | 0.079 | 0.073 | 0.007 | 0.007 | 0.049 |
| 47.4 | A | -0.0277 0.0248 0.0732 | 0.018 | 0.015 | 0.128 | 0.043 | -0.048 | -0.016 | 0.054 |
| 49.9 | A | -0.0309 -0.0003 -0.0251 | 0.021 | 0.000 | 0.014 | 0.000 | 0.017 | 0.000 | 0.011 |
| 52.2 | A | -0.0148 0.0080 0.0427 | 0.004 | 0.001 | 0.036 | 0.007 | -0.013 | -0.002 | 0.014 |
| 53.7 | A | -0.0354 -0.0232 -0.0696 | 0.023 | 0.010 | 0.090 | 0.030 | 0.046 | 0.015 | 0.041 |
| 54.7 | A | -0.0303 0.0802 0.0464 | 0.016 | 0.115 | 0.039 | 0.067 | -0.025 | -0.044 | 0.057 |
| 55.3 | A | 0.0466 -0.0074 0.0357 | 0.038 | 0.001 | 0.022 | -0.005 | 0.029 | -0.006 | 0.020 |
| 59.1 | A | 0.0320 0.0053 0.0107 | 0.016 | 0.000 | 0.002 | 0.001 | 0.005 | 0.003 | 0.006 |
| 59.8 | A | 0.0081 0.0305 0.0173 | 0.001 | 0.014 | 0.004 | 0.008 | 0.002 | 0.004 | 0.006 |
| 62.4 | A | -0.0028 0.0182 0.0252 | 0.000 | 0.005 | 0.009 | 0.006 | -0.001 | -0.001 | 0.004 |
| 63.9 | A | -0.0021 0.0219 0.0121 | 0.000 | 0.006 | 0.002 | 0.003 | 0.000 | -0.001 | 0.003 |
| 69.2 | A | 0.0100 -0.0160 -0.0052 | 0.001 | 0.003 | 0.000 | 0.001 | -0.001 | -0.002 | 0.001 |
| 70.2 | A | -0.0218 0.0779 0.0937 | 0.005 | 0.066 | 0.096 | 0.080 | -0.022 | -0.019 | 0.056 |
| 70.9 | A | -0.0073 -0.0685 -0.0563 | 0.001 | 0.050 | 0.034 | 0.041 | 0.004 | 0.005 | 0.028 |
| 73.2 | A | 0.0073 0.0871 0.0573 | 0.001 | 0.076 | 0.033 | 0.050 | 0.004 | 0.006 | 0.036 |
| 76.3 | A | 0.0358 0.0583 0.0484 | 0.012 | 0.031 | 0.022 | 0.026 | 0.016 | 0.019 | 0.022 |
| 77.4 | A | 0.0310 0.0204 -0.0023 | 0.009 | 0.004 | 0.000 | 0.000 | -0.001 | 0.006 | 0.004 |
| 80.0 | A | -0.0176 -0.0037 0.0000 | 0.003 | 0.000 | 0.000 | 0.000 | 0.000 | 0.001 | 0.001 |
| 80.7 | A | 0.0167 -0.0522 -0.0683 | 0.002 | 0.022 | 0.038 | 0.029 | -0.009 | -0.007 | 0.021 |
| 83.2 | A | -0.0335 -0.1281 -0.0503 | 0.009 | 0.127 | 0.020 | 0.050 | 0.013 | 0.033 | 0.052 |
| 85.3 | A | 0.0383 -0.0170 -0.0807 | 0.011 | 0.002 | 0.048 | 0.010 | -0.023 | -0.005 | 0.020 |
| 89.4 | A | 0.0060 -0.0299 0.0786 | 0.000 | 0.006 | 0.042 | -0.016 | 0.003 | -0.001 | 0.016 |
| 90.6 | A | 0.0668 -0.0203 0.0248 | 0.029 | 0.003 | 0.004 | -0.003 | 0.011 | -0.009 | 0.012 |
| 93.5 | A | 0.0122 0.0422 -0.0028 | 0.001 | 0.011 | 0.000 | -0.001 | 0.000 | 0.003 | 0.004 |
| 98.7 | A | 0.0062 -0.0435 0.0500 | 0.000 | 0.010 | 0.014 | -0.012 | 0.002 | -0.001 | 0.008 |
| 102.0 | A | 0.0241 0.0495 0.0055 | 0.003 | 0.013 | 0.000 | 0.001 | 0.001 | 0.006 | 0.005 |
| 103.8 | A | 0.0002 0.0255 -0.0300 | 0.000 | 0.003 | 0.004 | -0.004 | 0.000 | 0.000 | 0.003 |
| 106.7 | A | 0.0546 0.0651 -0.0557 | 0.014 | 0.020 | 0.015 | -0.017 | -0.014 | 0.017 | 0.016 |
| 110.4 | A | 0.0849 0.1457 -0.1280 | 0.032 | 0.093 | 0.072 | -0.082 | -0.048 | 0.054 | 0.066 |
| 113.3 | A | -0.0604 0.1076 -0.0631 | 0.015 | 0.048 | 0.017 | -0.028 | 0.016 | -0.027 | 0.027 |
| 115.3 | A | 0.0269 -0.0403 0.0389 | 0.003 | 0.007 | 0.006 | -0.006 | 0.004 | -0.004 | 0.005 |
| 118.6 | A | -0.0999 0.0791 -0.0518 | 0.038 | 0.024 | 0.010 | -0.016 | 0.020 | -0.030 | 0.024 |
| 122.0 | A | 0.0855 0.0614 -0.0207 | 0.026 | 0.014 | 0.002 | -0.005 | -0.006 | 0.019 | 0.014 |
| 124.1 | A | -0.1330 -0.0083 0.0190 | 0.062 | 0.000 | 0.001 | -0.001 | -0.009 | 0.004 | 0.021 |
| 125.0 | A | -0.0979 -0.0032 0.0340 | 0.033 | 0.000 | 0.004 | 0.000 | -0.011 | 0.001 | 0.012 |
| 130.4 | A | -0.1672 -0.0557 0.0138 | 0.088 | 0.010 | 0.001 | -0.002 | -0.007 | 0.029 | 0.033 |
| 131.9 | A | -0.1526 -0.0709 -0.0475 | 0.072 | 0.016 | 0.007 | 0.010 | 0.022 | 0.033 | 0.031 |
| 133.8 | A | 0.1305 0.0814 0.0343 | 0.051 | 0.020 | 0.004 | 0.008 | 0.013 | 0.032 | 0.025 |
| 136.7 | A | -0.0792 -0.0444 0.0025 | 0.018 | 0.006 | 0.000 | 0.000 | -0.001 | 0.010 | 0.008 |
| 143.4 | A | -0.0821 -0.0032 0.1932 | 0.018 | 0.000 | 0.098 | -0.002 | -0.041 | 0.001 | 0.038 |
| 149.2 | A | -0.0305 0.3473 -0.2555 | 0.002 | 0.291 | 0.157 | -0.214 | 0.019 | -0.026 | 0.150 |
| 153.1 | A | -0.0958 0.0728 0.1252 | 0.021 | 0.012 | 0.036 | 0.021 | -0.027 | -0.016 | 0.023 |
| 155.1 | A | 0.0335 0.3528 0.1230 | 0.003 | 0.278 | 0.034 | 0.097 | 0.009 | 0.026 | 0.105 |
| 158.7 | A | -0.1718 0.0952 0.1628 | 0.063 | 0.019 | 0.057 | 0.033 | -0.060 | -0.035 | 0.046 |
| 159.4 | A | -0.1227 -0.0320 -0.2369 | 0.032 | 0.002 | 0.119 | 0.016 | 0.061 | 0.008 | 0.051 |
| 160.9 | A | -0.0503 0.0645 0.1662 | 0.005 | 0.009 | 0.057 | 0.022 | -0.017 | -0.007 | 0.024 |
| 162.6 | A | -0.0491 0.0764 -0.1362 | 0.005 | 0.012 | 0.038 | -0.021 | 0.014 | -0.008 | 0.018 |
| 164.5 | A | -0.0828 -0.0921 -0.0420 | 0.014 | 0.017 | 0.004 | 0.008 | 0.007 | 0.015 | 0.011 |
| 166.1 | A | 0.0151 -0.0022 0.1032 | 0.000 | 0.000 | 0.021 | 0.000 | 0.003 | 0.000 | 0.007 |
| 167.6 | A | -0.0272 -0.0336 -0.0267 | 0.001 | 0.002 | 0.001 | 0.002 | 0.001 | 0.002 | 0.002 |
| 168.5 | A | -0.0072 -0.0637 -0.0056 | 0.000 | 0.008 | 0.000 | 0.001 | 0.000 | 0.001 | 0.003 |
| 170.2 | A | -0.0799 -0.0823 0.0002 | 0.012 | 0.013 | 0.000 | 0.000 | 0.000 | 0.012 | 0.008 |
| 172.7 | A | -0.1627 -0.0513 -0.0253 | 0.048 | 0.005 | 0.001 | 0.002 | 0.007 | 0.015 | 0.018 |
| 176.2 | A | -0.3318 -0.0663 0.0255 | 0.190 | 0.008 | 0.001 | -0.003 | -0.015 | 0.038 | 0.066 |
| 179.1 | A | 0.0155 0.1191 0.1741 | 0.000 | 0.024 | 0.051 | 0.035 | 0.005 | 0.003 | 0.025 |
| 184.0 | A | 0.1742 0.1129 0.0672 | 0.048 | 0.020 | 0.007 | 0.012 | 0.019 | 0.031 | 0.025 |
| 189.6 | A | -0.2059 -0.0917 -0.1050 | 0.063 | 0.013 | 0.016 | 0.014 | 0.032 | 0.028 | 0.031 |
| 191.5 | A | 0.2519 0.1190 -0.1091 | 0.093 | 0.021 | 0.017 | -0.019 | -0.040 | 0.044 | 0.044 |
| 193.4 | A | 0.0950 0.1539 -0.1780 | 0.013 | 0.034 | 0.046 | -0.039 | -0.024 | 0.021 | 0.031 |
| 194.0 | A | -0.0013 0.0680 -0.0235 | 0.000 | 0.007 | 0.001 | -0.002 | 0.000 | 0.000 | 0.002 |
| 196.9 | A | -0.1092 0.0159 -0.0489 | 0.017 | 0.000 | 0.003 | -0.001 | 0.007 | -0.002 | 0.007 |
| 199.6 | A | 0.1989 -0.2512 0.0390 | 0.053 | 0.085 | 0.002 | -0.013 | 0.010 | -0.067 | 0.047 |
| 206.4 | A | 0.0315 -0.1723 0.1135 | 0.001 | 0.037 | 0.016 | -0.025 | 0.005 | -0.007 | 0.018 |
| 210.7 | A | 0.1029 0.0086 0.0038 | 0.013 | 0.000 | 0.000 | 0.000 | 0.000 | 0.001 | 0.004 |
| 213.0 | A | -0.2072 0.1172 0.1898 | 0.051 | 0.016 | 0.043 | 0.026 | -0.047 | -0.029 | 0.037 |
| 214.8 | A | 0.1464 -0.0033 0.0768 | 0.025 | 0.000 | 0.007 | 0.000 | 0.013 | -0.001 | 0.011 |
| 220.7 | A | -0.0393 0.2413 -0.1520 | 0.002 | 0.064 | 0.025 | -0.040 | 0.007 | -0.010 | 0.030 |
| 227.3 | A | 0.0807 -0.1564 0.0623 | 0.007 | 0.025 | 0.004 | -0.010 | 0.005 | -0.013 | 0.012 |
| 239.6 | A | 0.0942 0.3727 -0.4210 | 0.008 | 0.130 | 0.166 | -0.147 | -0.037 | 0.033 | 0.101 |
| 243.2 | A | -0.4522 -0.0256 0.0395 | 0.186 | 0.001 | 0.001 | -0.001 | -0.016 | 0.010 | 0.063 |
| 247.1 | A | 0.2827 0.0832 0.0051 | 0.070 | 0.006 | 0.000 | 0.000 | 0.001 | 0.021 | 0.025 |
| 255.9 | A | -0.3945 -0.0468 -0.0613 | 0.128 | 0.002 | 0.003 | 0.002 | 0.020 | 0.015 | 0.044 |
| 261.4 | A | -0.0664 -0.2053 0.2807 | 0.003 | 0.033 | 0.062 | -0.045 | -0.015 | 0.011 | 0.033 |
| 265.5 | A | 0.0146 0.1452 -0.3065 | 0.000 | 0.016 | 0.072 | -0.034 | -0.003 | 0.002 | 0.029 |
| 270.6 | A | 0.1786 -0.0903 -0.0267 | 0.023 | 0.006 | 0.001 | 0.002 | -0.003 | -0.012 | 0.010 |
| 284.6 | A | 0.1346 0.1768 0.3814 | 0.012 | 0.021 | 0.096 | 0.045 | 0.034 | 0.016 | 0.043 |
| 318.2 | A | -0.4330 1.0370 -0.2662 | 0.099 | 0.570 | 0.038 | -0.146 | 0.061 | -0.238 | 0.236 |
| 326.7 | A | 0.2337 -0.2966 -0.3708 | 0.027 | 0.044 | 0.069 | 0.055 | -0.044 | -0.035 | 0.047 |
| 333.0 | A | -0.2717 -0.3494 -0.2204 | 0.036 | 0.059 | 0.024 | 0.037 | 0.029 | 0.046 | 0.039 |
| 340.0 | A | -0.0392 0.2369 0.6218 | 0.001 | 0.026 | 0.180 | 0.068 | -0.011 | -0.004 | 0.069 |
| 341.8 | A | 0.1044 0.3614 0.2791 | 0.005 | 0.060 | 0.036 | 0.046 | 0.013 | 0.017 | 0.034 |
| 355.5 | A | -0.1261 -0.2921 0.3011 | 0.007 | 0.036 | 0.039 | -0.037 | -0.016 | 0.016 | 0.027 |
| 357.9 | A | 0.1062 -0.4463 -0.0748 | 0.005 | 0.083 | 0.002 | 0.014 | -0.003 | -0.020 | 0.030 |
| 367.2 | A | -0.2012 -0.4439 0.1626 | 0.016 | 0.078 | 0.011 | -0.029 | -0.013 | 0.036 | 0.035 |
| 368.8 | A | -0.8220 -0.3262 0.3116 | 0.267 | 0.042 | 0.038 | -0.040 | -0.101 | 0.106 | 0.116 |
| 372.3 | A | 0.3760 0.1113 -0.0295 | 0.055 | 0.005 | 0.000 | -0.001 | -0.004 | 0.016 | 0.020 |
| 378.1 | A | -0.1099 -0.0941 0.1367 | 0.005 | 0.003 | 0.007 | -0.005 | -0.006 | 0.004 | 0.005 |
| 380.8 | A | -0.4946 -0.1879 -0.5047 | 0.091 | 0.013 | 0.094 | 0.035 | 0.092 | 0.034 | 0.066 |
| 382.7 | A | -0.4296 -0.0192 -0.7507 | 0.068 | 0.000 | 0.207 | 0.005 | 0.118 | 0.003 | 0.091 |
| 385.0 | A | -0.1614 -0.2529 -0.2226 | 0.009 | 0.023 | 0.018 | 0.020 | 0.013 | 0.015 | 0.017 |
| 389.5 | A | -0.2144 0.0949 0.1368 | 0.016 | 0.003 | 0.007 | 0.005 | -0.010 | -0.007 | 0.009 |
| 393.8 | A | 0.4745 -0.1213 -0.2289 | 0.078 | 0.005 | 0.018 | 0.010 | -0.038 | -0.020 | 0.034 |
| 400.5 | A | -0.1929 0.3358 -0.0760 | 0.012 | 0.038 | 0.002 | -0.009 | 0.005 | -0.022 | 0.017 |
| 411.7 | A | -0.0597 0.3356 0.0303 | 0.001 | 0.036 | 0.000 | 0.003 | -0.001 | -0.006 | 0.012 |
| 419.4 | A | -0.0084 -0.0434 0.0064 | 0.000 | 0.001 | 0.000 | 0.000 | 0.000 | 0.000 | 0.000 |
| 425.3 | A | 0.2454 -0.2033 -0.4259 | 0.018 | 0.012 | 0.054 | 0.026 | -0.031 | -0.015 | 0.028 |

With ε∞, the static permittivity is:

```
6.885  0.308  0.275
0.308  7.860  0.759
0.275  0.759  8.954
```

Its principal values are 6.79, 7.50 and 9.40, with a mean of 7.90, of which the lattice gives 47%. It is the value at fixed cell shape, harmonic and at 0 K.

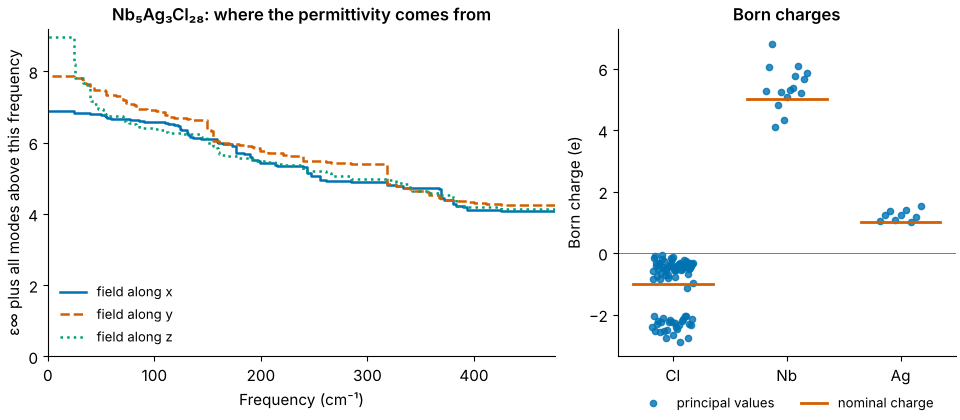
Left: the diagonal entries of the permittivity of polymorph S2 of Nb5Ag3Cl28, as ε∞ plus what each real polar mode adds, summed from the highest mode down, so that they reach the static values at zero frequency. Right: the three principal values of the Born charge of each site, by element.

## Longitudinal modes

A long longitudinal wave of polarisation carries its own field, which stiffens it. For a wave along the unit vector q, the dynamical matrix gains 4π(e²/4πε₀) (q·p)(q·p)′/(V q·ε∞·q) between any two polar modes. The table has the polar modes' frequencies in cm⁻¹, in order, without that field and for waves along each axis. A row needn't be one mode throughout, since the field mixes them.

| No field | q along x | q along y | q along z |
| --- | --- | --- | --- |
| 24.6 | 24.7 | 24.6 | 25.0 |
| 25.2 | 25.2 | 25.3 | 26.4 |
| 28.9 | 28.9 | 28.9 | 28.9 |
| 31.7 | 31.7 | 31.8 | 31.7 |
| 32.8 | 32.8 | 33.1 | 33.1 |
| 36.1 | 36.1 | 36.1 | 36.2 |
| 36.5 | 36.5 | 36.5 | 36.5 |
| 39.5 | 39.6 | 39.7 | 40.2 |
| 40.6 | 40.6 | 40.7 | 41.1 |
| 43.7 | 43.7 | 43.9 | 44.0 |
| 47.4 | 47.5 | 47.5 | 47.9 |
| 49.9 | 50.0 | 49.9 | 50.0 |
| 52.2 | 52.2 | 52.2 | 52.3 |
| 53.7 | 53.8 | 53.8 | 54.1 |
| 54.7 | 54.8 | 55.1 | 54.9 |
| 55.3 | 55.5 | 55.3 | 55.5 |
| 59.1 | 59.1 | 59.1 | 59.1 |
| 59.8 | 59.8 | 59.8 | 59.8 |
| 62.4 | 62.4 | 62.4 | 62.4 |
| 63.9 | 63.9 | 64.0 | 64.0 |
| 69.2 | 69.2 | 69.2 | 69.2 |
| 70.2 | 70.2 | 70.4 | 70.5 |
| 70.9 | 70.9 | 71.1 | 71.2 |
| 73.2 | 73.2 | 73.6 | 73.4 |
| 76.3 | 76.3 | 76.4 | 76.4 |
| 77.4 | 77.4 | 77.4 | 77.4 |
| 80.0 | 80.1 | 80.0 | 80.0 |
| 80.7 | 80.7 | 80.8 | 80.9 |
| 83.2 | 83.2 | 83.9 | 83.3 |
| 85.3 | 85.4 | 85.3 | 85.6 |
| 89.4 | 89.4 | 89.4 | 89.7 |
| 90.6 | 90.8 | 90.6 | 90.6 |
| 93.5 | 93.5 | 93.6 | 93.5 |
| 98.7 | 98.7 | 98.8 | 98.8 |
| 102.0 | 102.0 | 102.0 | 102.0 |
| 103.8 | 103.8 | 103.8 | 103.8 |
| 106.7 | 106.8 | 106.8 | 106.8 |
| 110.4 | 110.6 | 111.0 | 111.0 |
| 113.3 | 113.4 | 113.7 | 113.4 |
| 115.3 | 115.3 | 115.4 | 115.4 |
| 118.6 | 118.8 | 118.8 | 118.7 |
| 122.0 | 122.1 | 122.1 | 122.0 |
| 124.1 | 124.4 | 124.1 | 124.1 |
| 125.0 | 125.3 | 125.0 | 125.0 |
| 130.4 | 130.9 | 130.5 | 130.4 |
| 131.9 | 132.6 | 132.0 | 131.9 |
| 133.8 | 134.6 | 133.9 | 133.8 |
| 136.7 | 137.0 | 136.8 | 136.7 |
| 143.4 | 143.6 | 143.4 | 144.1 |
| 149.2 | 149.2 | 150.9 | 150.5 |
| 153.1 | 153.3 | 153.2 | 153.5 |
| 155.1 | 155.1 | 158.0 | 155.5 |
| 158.7 | 159.0 | 159.3 | 158.9 |
| 159.4 | 160.0 | 159.9 | 160.3 |
| 160.9 | 161.0 | 161.2 | 161.9 |
| 162.6 | 162.6 | 162.9 | 164.0 |
| 164.5 | 164.6 | 164.9 | 164.7 |
| 166.1 | 166.1 | 166.1 | 166.9 |
| 167.6 | 167.6 | 167.7 | 167.7 |
| 168.5 | 168.5 | 168.6 | 168.5 |
| 170.2 | 170.3 | 170.4 | 170.2 |
| 172.7 | 173.0 | 172.8 | 172.7 |
| 176.2 | 178.6 | 176.3 | 176.2 |
| 179.1 | 179.1 | 179.5 | 180.0 |
| 184.0 | 184.7 | 184.4 | 184.2 |
| 189.6 | 190.1 | 189.7 | 189.8 |
| 191.5 | 192.9 | 191.8 | 191.8 |
| 193.4 | 194.0 | 193.8 | 194.0 |
| 194.0 | 194.2 | 194.3 | 194.4 |
| 196.9 | 197.3 | 196.9 | 197.0 |
| 199.6 | 201.0 | 201.0 | 199.6 |
| 206.4 | 206.4 | 207.1 | 206.6 |
| 210.7 | 210.8 | 210.7 | 210.7 |
| 213.0 | 213.8 | 213.3 | 213.7 |
| 214.8 | 215.8 | 214.8 | 215.0 |
| 220.7 | 220.7 | 221.9 | 221.2 |
| 227.3 | 227.4 | 227.8 | 227.3 |
| 239.6 | 239.7 | 242.3 | 242.8 |
| 243.2 | 245.3 | 243.2 | 243.4 |
| 247.1 | 249.5 | 247.3 | 247.1 |
| 255.9 | 260.4 | 256.0 | 256.0 |
| 261.4 | 262.0 | 262.1 | 262.4 |
| 265.5 | 265.5 | 265.9 | 267.7 |
| 270.6 | 271.6 | 270.7 | 270.6 |
| 284.6 | 285.0 | 285.0 | 287.3 |
| 318.2 | 320.6 | 325.3 | 319.0 |
| 326.7 | 327.6 | 329.9 | 328.1 |
| 333.0 | 334.2 | 336.1 | 333.4 |
| 340.0 | 340.1 | 340.5 | 341.4 |
| 341.8 | 341.9 | 346.1 | 346.8 |
| 355.5 | 355.6 | 356.1 | 356.9 |
| 357.9 | 358.0 | 361.6 | 358.1 |
| 367.2 | 367.3 | 368.3 | 367.4 |
| 368.8 | 371.5 | 372.1 | 370.0 |
| 372.3 | 375.9 | 376.5 | 372.3 |
| 378.1 | 378.2 | 378.6 | 378.2 |
| 380.8 | 381.9 | 382.2 | 381.4 |
| 382.7 | 384.8 | 382.7 | 384.8 |
| 385.0 | 388.2 | 388.0 | 389.3 |
| 389.5 | 390.9 | 390.3 | 392.9 |
| 393.8 | 399.7 | 394.4 | 400.1 |
| 400.5 | 410.8 | 404.1 | 405.3 |
| 411.7 | 413.2 | 416.4 | 411.7 |
| 419.4 | 419.5 | 419.6 | 419.4 |
| 425.3 | 428.6 | 427.3 | 432.1 |

The Lyddane–Sachs–Teller relation checks the bookkeeping: the product of the squared frequencies with the field, over that without it, has to equal ε(0)/ε∞ along q. Along x the product is 1.686, and 6.885/4.085 = 1.686. Along y the product is 1.845, and 7.860/4.260 = 1.845. Along z the product is 2.165, and 8.954/4.137 = 2.165.

Over all directions the highest polar vibration reaches 435 cm⁻¹, against 425 without the field.

## Error bars

The mean of ε∞ is 4.16 ± 0.03. Worked out again, it changes by 0.022 with ε∞ raised by the program's estimate of its error.

The mean static permittivity is 7.90 ± 0.04. Worked out again, it changes by 0.016 with every frequency raised by 0.15%, as the tests moved the first frozen mode, with its noise added in quadrature; by 0.027 with the Born charges raised by the program's estimate of their error; by 0.022 with ε∞ raised by the program's estimate of its error. In quadrature those give 0.038.

The error bars are numerical, and rounded up. They leave out the functional's own error, which is usually the larger, and all effects of temperature.

```
Our DFT code, r²SCAN, ε∞ and the Born charges: 36 atoms (P1 at rest), 4×3×2 k-points, 500 eV, 6 s on one NVIDIA H100 GPU
```

## Limits

The static value is harmonic, at 0 K and fixed cell shape, and leaves out any conduction by ions or electrons. The gap in r²SCAN is 1.64 eV. Such functionals usually make gaps too narrow, which makes ε∞ too high.
